# Surface energies, cleavage and equilibrium shape: GdTc4Pt12, polymorph F1

GdTc4Pt12 is treated as an alloy, with no charges.

## Set-up

The slabs are cut from F1-1, the ordering of polymorph F1 that stands for the most weight at 300 K, 67%. Miller indices refer to the conventional Cm cell with a = 16.285, b = 3.896 and c = 16.524 Å, α = 90.0°, β = 90.1° and γ = 90.0°.

A face's energy γ is what it costs to make a unit of its area, found from a slab with two faces: γ = (E_slab − N e_crystal)/2A, where the slab has N atoms and A is the area of one side. It sets which faces a crystal shows, where it cleaves, and how much small particles or thin films pay for their surface.

The many faces and cuts are ranked first in PET-OMat, an open machine-learned potential trained on PBE and PBE+U, with the D3 dispersion correction added. D3 alone treats Tc as Ag and Pt as Au. The faces tried are the lattice's densest planes and those whose planes of atoms lie furthest apart. Each is cut between every two planes of atoms, through a plane whose atoms can be shared between the two sides, and along the path that breaks the weakest bonds, which needn't be flat. Every slab has the crystal's own composition. The lowest cuts are relaxed with their middle held, first in their own symmetry and then after a random shake of 0.1 Å.

## The ranking in PET-OMat

| Face | Spacing of lattice planes (Å) | Widest empty space between planes of atoms (Å) | Faces of its kind, with their opposites |
| --- | --- | --- | --- |
| (001) | 16.52 | 0.70 | 2 |
| (100) | 8.14 | 0.54 | 2 |
| (2 0 −1) | 7.31 | 0.44 | 2 |
| (201) | 7.30 | 0.42 | 2 |
| (1 0 −1) | 5.80 | 0.36 | 2 |
| (101) | 5.79 | 0.41 | 2 |
| (2 0 −3) | 4.57 | 0.36 | 2 |
| (203) | 4.56 | 0.40 | 2 |
| (4 0 −1) | 3.96 | 0.27 | 2 |
| (401) | 3.95 | 1.72 | 2 |
| (5 1 −3) | 2.28 | 1.96 | 4 |
| (010) | 1.95 | 1.95 | 2 |
| (315) | 2.29 | 1.89 | 4 |
| (1 0 −4) | 2.00 | 1.46 | 2 |

For the cuts that were relaxed the program returned the following, with energies in J/m². Each relaxation has at most 90 steps, and a shake is kept only if it gains over 0.02 J/m² and 4%. A result is rejected if an atom moves over 3 Å, atoms come too close, the slab swells by 2.4 Å or its surface energy falls below −0.03 J/m², which may also drop a real reconstruction. Broken bonds are counted for one surface cell, whose area is given. A bond's cutoff is put in the widest gap among that pair's distances in the crystal, between 1.15 and 1.4 times the shortest, which gives 5.12 Å for Gd–Gd, 3.56 Å for Gd–Pt, 3.50 Å for Pt–Pt, 3.31 Å for Pt–Tc and 3.21 Å for Tc–Tc.

| Face | Atoms | Area (Å²) | Like sides | Broken bonds | Largest move (Å) | As cut | Relaxed | Shaken |
| --- | --- | --- | --- | --- | --- | --- | --- | --- |
| (001) | 34 | 31.7 | no | 8 Pt–Pt, 10 Gd–Pt | 0.30 | 2.827 | 2.377 | 2.377 |
| (001) | 34 | 31.7 | no | 10 Gd–Pt, 8 Pt–Pt | 0.33 | 2.900 | 2.438 | 2.438 |
| (001) | 34 | 31.7 | no | 5 Pt–Tc, 13 Pt–Pt | 0.18 | 2.937 | 2.848 | 2.848 |
| (001) | 68 | 63.4 | no | 26 Pt–Pt, 10 Pt–Tc | 0.20 | 2.978 | 2.894 | 2.894 |
| (315) | 136 | 229.4 | no | 34 Pt–Tc, 7 Tc–Tc, 49 Pt–Pt, 12 Gd–Pt, 4 Gd–Gd | 0.25 | 3.063 | 2.943 | 2.943 |
| (5 1 −3) | 136 | 230.2 | no | 9 Tc–Tc, 30 Pt–Tc, 51 Pt–Pt, 12 Gd–Pt, 6 Gd–Gd | 0.26 | 3.118 | 2.976 | 2.976 |
| (100) | 68 | 64.4 | no | 25 Pt–Pt, 6 Pt–Tc, 4 Gd–Pt, 1 Tc–Tc, 2 Gd–Gd | 0.45 | 3.260 | 3.076 | 3.076 |
| (1 0 −4) | 170 | 261.7 | no | 2 Tc–Tc, 45 Pt–Tc, 71 Pt–Pt, 26 Gd–Pt, 2 Gd–Gd | 0.40 | 3.353 | 3.084 | 3.083 |
| (1 0 −4) | 170 | 261.7 | no | 37 Pt–Tc, 6 Tc–Tc, 71 Pt–Pt, 26 Gd–Pt, 2 Gd–Gd | 0.40 | 3.328 | 3.091 | 3.088 |
| (2 0 −1) | 68 | 71.7 | no | 23 Pt–Pt, 5 Gd–Pt, 9 Pt–Tc, 3 Tc–Tc, 2 Gd–Gd | 0.58 | 3.438 | 3.101 | 3.101 |
| (201) | 136 | 143.6 | no | 20 Pt–Tc, 46 Pt–Pt, 12 Gd–Pt, 2 Gd–Gd, 2 Tc–Tc | 0.57 | 3.292 | 3.102 | 3.102 |
| (201) | 68 | 71.8 | no | 10 Pt–Tc, 23 Pt–Pt, 6 Gd–Pt, 1 Gd–Gd, 1 Tc–Tc | 0.57 | 3.292 | 3.102 | 3.102 |
| (100) | 136 | 128.8 | no | 47 Pt–Pt, 15 Pt–Tc, 8 Gd–Pt, 2 Tc–Tc, 4 Gd–Gd | 0.57 | 3.314 | 3.111 | 3.110 |
| (100) | 136 | 128.8 | no | 47 Pt–Pt, 15 Pt–Tc, 8 Gd–Pt, 2 Tc–Tc, 4 Gd–Gd | 0.62 | 3.309 | 3.113 | 3.113 |
| (5 1 −3) | 136 | 230.2 | no | 55 Pt–Pt, 34 Pt–Tc, 14 Gd–Pt, 9 Tc–Tc, 6 Gd–Gd | 0.56 | 3.354 | 3.119 | 3.119 |
| (4 0 −1) | 102 | 132.5 | no | 23 Pt–Tc, 37 Pt–Pt, 12 Gd–Pt, 4 Gd–Gd, 4 Tc–Tc | 0.48 | 3.405 | 3.132 | 3.132 |
| (1 0 −1) | 68 | 90.3 | no | 29 Pt–Pt, 15 Pt–Tc, 1 Tc–Tc, 7 Gd–Pt, 2 Gd–Gd | 0.49 | 3.482 | 3.137 | 3.137 |
| (1 0 −1) | 136 | 180.6 | no | 55 Pt–Pt, 33 Pt–Tc, 2 Tc–Tc, 14 Gd–Pt, 4 Gd–Gd | 0.50 | 3.442 | 3.142 | 3.142 |
| (4 0 −1) | 102 | 132.5 | no | 23 Pt–Tc, 37 Pt–Pt, 12 Gd–Pt, 4 Gd–Gd, 4 Tc–Tc | 0.50 | 3.416 | 3.143 | 3.143 |
| (1 0 −1) | 136 | 180.6 | no | 55 Pt–Pt, 33 Pt–Tc, 2 Tc–Tc, 14 Gd–Pt, 4 Gd–Gd | 0.50 | 3.460 | 3.147 | 3.147 |
| (2 0 −1) | 136 | 143.4 | no | 18 Pt–Tc, 46 Pt–Pt, 10 Gd–Pt, 6 Tc–Tc, 4 Gd–Gd | 0.49 | 3.471 | 3.150 | 3.150 |
| (100) | 68 | 64.4 | no | 22 Pt–Pt, 4 Gd–Pt, 1 Tc–Tc, 9 Pt–Tc, 2 Gd–Gd | 0.61 | 3.359 | 3.150 | 3.151 |
| (2 0 −1) | 136 | 143.4 | no | 18 Pt–Tc, 46 Pt–Pt, 10 Gd–Pt, 6 Tc–Tc, 4 Gd–Gd | 0.57 | 3.465 | 3.153 | 3.153 |
| (1 0 −1) | 68 | 90.3 | no | 1 Tc–Tc, 18 Pt–Tc, 7 Gd–Pt, 26 Pt–Pt, 2 Gd–Gd | 0.49 | 3.439 | 3.158 | 3.158 |
| (2 0 −1) | 136 | 143.4 | no | 48 Pt–Pt, 8 Gd–Pt, 18 Pt–Tc, 6 Tc–Tc, 4 Gd–Gd | 0.58 | 3.469 | 3.187 | 3.187 |
| (201) | 68 | 71.8 | no | 27 Pt–Pt, 6 Gd–Pt, 6 Pt–Tc, 1 Gd–Gd, 1 Tc–Tc | 0.34 | 3.463 | 3.195 | 3.195 |
| (203) | 68 | 115.0 | no | 16 Pt–Tc, 35 Pt–Pt, 10 Gd–Pt, 2 Gd–Gd, 3 Tc–Tc | 0.40 | 3.438 | 3.195 | 3.195 |
| (203) | 136 | 230.0 | no | 35 Pt–Tc, 67 Pt–Pt, 20 Gd–Pt, 4 Gd–Gd, 6 Tc–Tc | 0.33 | 3.440 | 3.213 | 3.213 |
| (203) | 68 | 115.0 | no | 1 Tc–Tc, 25 Pt–Tc, 28 Pt–Pt, 10 Gd–Pt, 2 Gd–Gd | 0.41 | 3.436 | 3.214 | 3.214 |
| (101) | 68 | 90.5 | no | 11 Pt–Tc, 30 Pt–Pt, 10 Gd–Pt, 1 Tc–Tc, 2 Gd–Gd | 0.39 | 3.456 | 3.215 | 3.215 |
| (203) | 68 | 115.0 | no | 32 Pt–Pt, 10 Gd–Pt, 19 Pt–Tc, 2 Gd–Gd, 3 Tc–Tc | 0.32 | 3.443 | 3.218 | 3.218 |
| (2 0 −3) | 136 | 229.6 | no | 20 Gd–Pt, 3 Gd–Gd, 30 Pt–Tc, 72 Pt–Pt, 10 Tc–Tc | 0.52 | 3.491 | 3.252 | 3.251 |
| (101) | 136 | 180.9 | no | 60 Pt–Pt, 12 Gd–Pt, 22 Pt–Tc, 2 Gd–Gd, 10 Tc–Tc | 0.37 | 3.578 | 3.284 | 3.283 |
| (101) | 68 | 90.5 | no | 30 Pt–Pt, 6 Gd–Pt, 11 Pt–Tc, 1 Gd–Gd, 5 Tc–Tc | 0.37 | 3.578 | 3.284 | 3.284 |
| (401) | 102 | 132.7 | no | 52 Pt–Pt, 12 Pt–Tc, 10 Gd–Pt, 2 Tc–Tc, 3 Gd–Gd | 0.37 | 3.454 | 3.297 | 3.297 |
| (2 0 −3) | 136 | 229.6 | no | 68 Pt–Pt, 35 Pt–Tc, 19 Gd–Pt, 3 Gd–Gd, 10 Tc–Tc | 0.58 | 3.538 | 3.303 | 3.303 |
| (1 0 −1) | 68 | 90.3 | no | 30 Pt–Pt, 13 Pt–Tc, 8 Gd–Pt, 1 Tc–Tc, 2 Gd–Gd | 0.43 | 3.621 | 3.358 | 3.358 |
| (203) | 68 | 115.0 | no | 11 Pt–Tc, 38 Pt–Pt, 20 Gd–Pt, 1 Tc–Tc, 2 Gd–Gd | 0.40 | 3.487 | 3.379 | 3.379 |
| (401) | 102 | 132.7 | no | 7 Tc–Tc, 18 Pt–Tc, 35 Pt–Pt, 8 Gd–Pt, 3 Gd–Gd | 0.59 | 3.583 | 3.387 | 3.386 |
| (2 0 −1) | 68 | 71.7 | no | 21 Pt–Pt, 12 Pt–Tc, 8 Gd–Pt, 1 Tc–Tc, 1 Gd–Gd | 0.50 | 3.774 | 3.389 | 3.389 |
| (4 0 −1) | 102 | 132.5 | no | 46 Pt–Pt, 18 Pt–Tc, 12 Gd–Pt, 2 Tc–Tc, 3 Gd–Gd | 0.37 | 3.621 | 3.407 | 3.407 |
| (101) | 68 | 90.5 | no | 35 Pt–Pt, 14 Gd–Pt, 6 Pt–Tc, 1 Tc–Tc, 2 Gd–Gd | 0.31 | 3.568 | 3.421 | 3.421 |
| (010) | 170 | 269.1 | yes | 12 Tc–Tc, 40 Pt–Tc, 16 Gd–Pt, 6 Gd–Gd, 68 Pt–Pt | 0.62 | 3.630 | 3.444 | 3.443 |
| (401) | 102 | 132.7 | no | 22 Pt–Tc, 5 Tc–Tc, 33 Pt–Pt, 8 Gd–Pt, 3 Gd–Gd | 0.58 | 3.673 | 3.468 | 3.468 |
| (2 0 −3) | 68 | 114.8 | no | 42 Pt–Pt, 10 Pt–Tc, 15 Gd–Pt, 1 Tc–Tc, 2 Gd–Gd | 0.32 | 3.602 | 3.480 | 3.479 |
| (2 0 −3) | 68 | 114.8 | no | 37 Pt–Pt, 13 Pt–Tc, 15 Gd–Pt, 1 Tc–Tc, 2 Gd–Gd | 0.32 | 3.614 | 3.493 | 3.493 |
| (315) | 136 | 229.4 | no | 83 Pt–Pt, 10 Gd–Pt, 44 Pt–Tc, 7 Tc–Tc, 4 Gd–Gd | 2.47 | 3.967 | 3.650 | 3.650 |
| (1 0 −1) | 68 | 90.3 | no | 29 Pt–Pt, 12 Pt–Tc, 14 Gd–Pt, 1 Tc–Tc, 2 Gd–Gd | 0.21 | 3.989 | 3.839 | 3.839 |

A face's best cut is its lowest, though a tie within 5% goes to one with like sides, and then to the one with fewest atoms. The whole ranking took 6 minutes on a machine with 16 CPU cores.

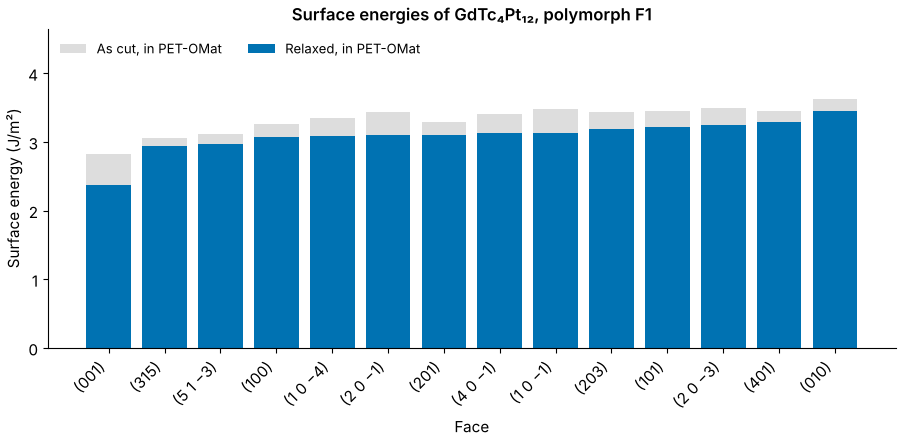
The energy of each face's best cut, before and after relaxing in PET-OMat.

## The equilibrium shape

By Wulff's construction, the shape of least surface energy for its volume has each face at a distance from the centre in proportion to its γ. A face whose plane lies outside the others' doesn't appear. Where a slab's sides differ, both get their mean energy.

| Face | γ (J/m²) | Share of the area |
| --- | --- | --- |
| (001) | 2.377 | 21% |
| (315) | 2.943 | 25% |
| (5 1 −3) | 2.976 | 28% |
| (100) | 3.076 | 6% |
| (1 0 −4) | 3.084 | none |
| (2 0 −1) | 3.101 | 3% |
| (201) | 3.102 | 6% |
| (4 0 −1) | 3.132 | 1% |
| (1 0 −1) | 3.137 | 2% |
| (203) | 3.195 | none |
| (101) | 3.215 | 1% |
| (2 0 −3) | 3.252 | none |
| (401) | 3.297 | none |
| (010) | 3.444 | 8% |

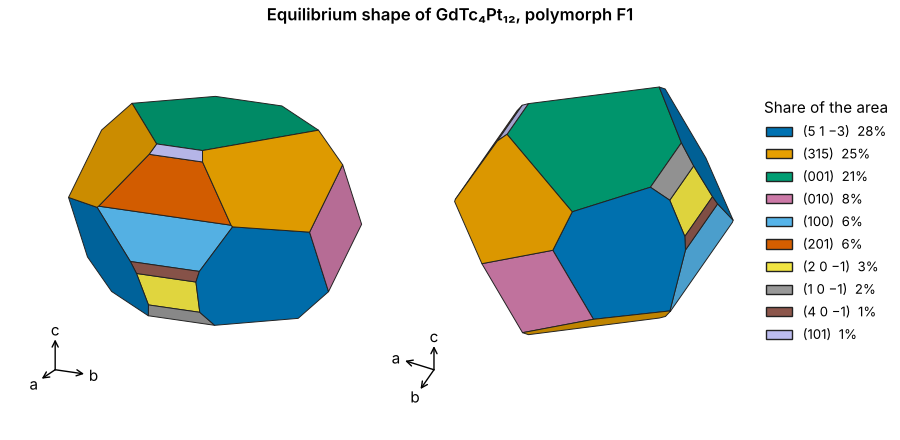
The equilibrium shape by Wulff's construction from PET-OMat's surface energies, seen from two directions. Faces that symmetry makes equal share a colour with their opposites, and the arrows are the cell's edges.

The mean over the area is Σ share × γ = 2.900 J/m², and the faces' spread about it is 10% of that. With the distances in units of γ, the shape has an area of 136.1 and a volume of 131.6, so its shape factor A/V^(2/3) is 5.26, against (36π)^(1/3) = 4.84 for a sphere. The crystal has 15.42 Å³ an atom, so a particle whose volume is that of a cube of side L has a surface energy per atom of 180.98 meV/Å² × 5.26 × 15.42 Å³/L, which is 294 meV for 5 nm, 73 meV for 20 nm and 15 meV for 100 nm.

## The slabs' thickness

Low cuts are relaxed again in PET-OMat, and then with more repeats and a deeper skin of free atoms. They aren't shaken, so they can lie above the ranking's values. It returned:

| Face | Atoms | Thickness (Å) | Energy (eV) | Crystal's energy per atom (eV) | γ (J/m²) |
| --- | --- | --- | --- | --- | --- |
| (001) | 34 | 15.90 | −282.7008 | −8.591514 | 2.3765 |
| (001) | 68 | 32.43 | −574.8450 | −8.591514 | 2.3682 |
| (001) | 102 | 48.95 | −866.9890 | −8.591514 | 2.3600 |

## Result

No slab of F1-1 was finished in DFT. In PET-OMat the lowest face is (001) at 2.38 J/m². Its cut breaks 8 Pt–Pt bonds and 10 Gd–Pt bonds in each surface cell. Making two such faces takes 2γ = 4.75 J/m², or 297 meV/Å². In PET-OMat the 14 faces run from 2.38 to 3.44 J/m².

By PET-OMat's energies the equilibrium crystal has the most area on (5 1 −3) (28% of its area), (315) (25%) and (001) (21%), with a mean of 2.90 J/m².

## Limits

The faces are clean, in vacuum and at 0 K, and have the crystal's own composition. A rearrangement that one shake missed, a reconstruction in a larger cell, another termination or adsorbed molecules could lower them. F1-45, which stands for 30% of the weight at 300 K, has no slab in DFT. (001) has no DFT value, since its run didn't finish. PET-OMat's values have no error bar, and it has no explicit spins, though this crystal is a magnet. Spin–orbit coupling is left out, though it is strong in Pt.
